# Band edges against the vacuum: Mn3VSb3O13, polymorph F3

The nominal charges in Mn3VSb3O13 are Mn +2, V +5, Sb +5 and O -2.

## Set-up

The slabs are cut from polymorph F3, in its state F3-1, as DFT relaxed it. Some spins start up and the others down, in an order that need not be the lowest. No other order or filling of the orbitals was tried in the slabs. U is 2.2 eV on V and 1.7 eV on Mn, as calculated for this crystal. The crystal's cell and atoms were relaxed without U, and are kept. The slabs are those of the surface energies, with the same indices.

A crystal's levels have no zero of their own, so a slab ties them to the vacuum. A thin slab's own levels are moved by its faces and by confinement, so the crystal's edges are carried into it instead, by the potential at the cores of the atoms in its middle. The ionisation energy runs from the valence top to the vacuum, and the electron affinity from the conduction bottom. Both depend on the face, through its dipole.

## The crystal

In r²SCAN+rVV10+U on a 5×5×3 mesh, VASP printed the potential at each atom's core, and the levels at the k-points of the two edges:

```
 average (electrostatic) potential at core
       1-118.2286       2-118.0746       3-118.7200       4-118.7162       5-118.4187
       6-118.8639       7-118.6411       8-118.6424       9-118.0468      10-118.5741
      11-118.5439      12-118.6793      13-118.4018      14-101.8814      15 -92.1677
      16 -94.2203      17 -92.1579      18 -87.4392      19 -87.7986      20 -87.7985

 spin component 1
 k-point     9 :       0.0000    0.4000    0.0000
  band No.  band energies     occupation 
     95       4.9054      1.00000
     96       5.2690      1.00000
     97       5.5790      1.00000
     98       7.1143      0.00000
     99       8.0209      0.00000
    100       8.3626      0.00000

 spin component 1
 k-point     1 :       0.0000    0.0000    0.0000
  band No.  band energies     occupation 
     95       4.8213      1.00000
     96       5.2643      1.00000
     97       5.4244      1.00000
     98       6.7729      0.00000
     99       7.1120      0.00000
    100       8.4052      0.00000
```

The highest filled level is 5.579 eV and the lowest empty one 6.773, on the crystal's own zero. The gap on this mesh is 1.194 eV.

## The (001) face

The slab has 40 atoms in 2 repeats of the crystal, and as cut is 17.1 Å thick. No thicker one was run in DFT.

This is VASP's electrostatic energy of an electron, averaged over planes, on the slab's own zero. Each pair is a height above the slab's middle in Å and the energy in eV.

```
−15.35 5.467; −14.85 5.469; −14.35 5.472; −13.85 5.475; −13.35 5.480; −12.85 5.484; −12.35 5.488; −11.85 5.491; −11.35 5.486; −10.85 5.446; −10.35 5.248; −9.85 4.387; −9.35 1.136; −8.85 −4.951; −8.35 −3.689; −7.85 −7.413; −7.35 −7.446; −6.85 −5.066; −6.35 −3.562; −5.85 −1.417; −5.35 −1.632; −4.85 −5.973; −4.35 −4.645; −3.85 −6.471; −3.35 −7.443; −2.85 −1.322; −2.35 −7.269; −1.85 −6.854; −1.35 −4.785; −0.85 −5.397; −0.35 −0.640; 0.15 −0.248; 0.65 −4.441; 1.15 −4.007; 1.65 −4.098; 2.15 −7.103; 2.65 −7.049; 3.15 −3.312; 3.65 0.289; 4.15 −4.134; 4.65 −4.417; 5.15 −4.966; 5.65 −8.883; 6.15 −1.376; 6.65 −4.071; 7.15 −8.187; 7.65 −5.573; 8.15 −6.337; 8.65 −1.730; 9.15 5.620; 9.65 6.851; 10.15 7.064; 10.65 7.099; 11.15 7.102; 11.65 7.097; 12.15 7.091; 12.65 7.084; 13.15 7.078; 13.65 7.071; 14.15 7.066; 14.65 7.062; 15.15 7.060
```

The vacuum level, read 1.5 Å from the cell's edge, is 5.472 eV below the slab and 7.065 above it. It changes by 0.007 eV over the next 0.7 Å inward.

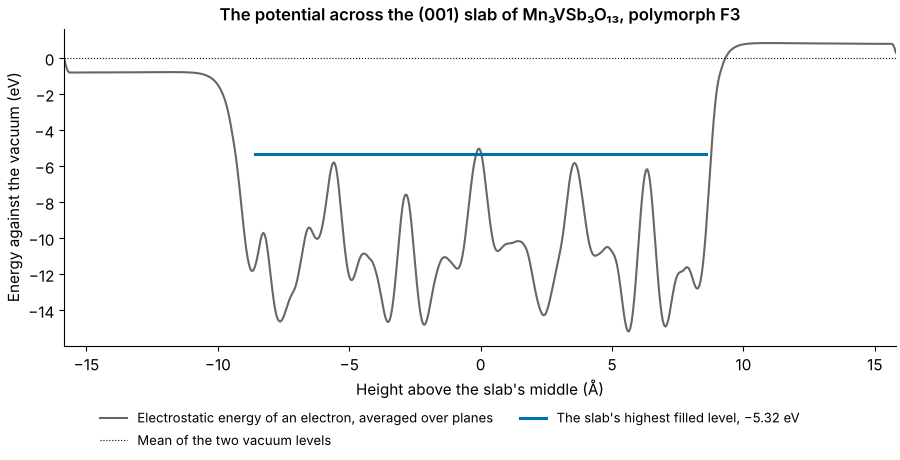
The potential across the (001) slab in r²SCAN+rVV10+U, with the slab's own highest filled level. The step at the cell's edge is the dipole correction.

VASP printed the potential at each atom's core, and the levels at the k-points of the slab's highest filled one and its lowest empty one:

```
 average (electrostatic) potential at core
       1-123.7492       2-123.5529       3-123.3607       4-123.6388       5-123.7335
       6-123.3382       7-123.3602       8-123.3836       9-123.4204      10-123.2443
      11-123.2871      12-123.2470      13-123.0993      14-122.6458      15-122.9539
      16-122.4365      17-122.3872      18-122.7474      19-123.1427      20-122.7638
      21-123.0311      22-122.9562      23-123.4540      24-123.3330      25-122.3694
      26-122.3689      27-108.4408      28-106.1322      29 -99.4770      30 -97.3872
      31 -96.7237      32 -98.6147      33 -96.8695      34 -99.0442      35 -92.1207
      36 -92.5935      37 -92.4089      38 -91.8728      39 -92.3101      40 -92.1915

 spin component 1
 k-point     3 :       0.4000    0.0000    0.0000
  band No.  band energies     occupation 
    193       0.4110      1.00000
    194       0.8248      1.00000
    195       0.9453      1.00000
    196       1.2625      0.00000
    197       1.5194      0.00000
    198       1.7924      0.00000

 spin component 1
 k-point     1 :       0.0000    0.0000    0.0000
  band No.  band energies     occupation 
    193       0.4476      1.00000
    194       0.7886      1.00000
    195       0.8693      1.00000
    196       1.1474      0.00000
    197       1.5673      0.00000
    198       1.8767      0.00000
```

The potential at each atom's core, in eV, is compared with that at the same site of the crystal. The atoms marked as inner give the shift between the two zeros, and the others show how far the face's influence reaches.

| Atom | Height (Å) | In the slab | In the crystal | Shift | Inner |
| --- | --- | --- | --- | --- | --- |
| O 1 | −8.73 | −123.749 | −118.229 | −5.521 |  |
| Sb 35 | −8.72 | −92.121 | −87.439 | −4.681 |  |
| O 2 | −7.77 | −123.553 | −118.544 | −5.009 |  |
| O 3 | −7.75 | −123.361 | −118.075 | −5.286 |  |
| V 27 | −7.32 | −108.441 | −101.881 | −6.559 |  |
| O 4 | −7.09 | −123.639 | −118.047 | −5.592 |  |
| Mn 29 | −6.38 | −99.477 | −94.220 | −5.257 |  |
| O 5 | −6.04 | −123.734 | −118.419 | −5.315 |  |
| O 6 | −5.15 | −123.338 | −118.864 | −4.474 |  |
| O 7 | −4.96 | −123.360 | −118.402 | −4.958 |  |
| Mn 30 | −4.57 | −97.387 | −92.168 | −5.220 |  |
| Sb 36 | −3.77 | −92.594 | −87.799 | −4.795 |  |
| O 8 | −3.55 | −123.384 | −118.679 | −4.704 |  |
| O 9 | −3.28 | −123.420 | −118.641 | −4.779 | yes |
| O 10 | −2.39 | −123.244 | −118.716 | −4.528 | yes |
| O 11 | −2.10 | −123.287 | −118.642 | −4.645 | yes |
| Sb 37 | −1.95 | −92.409 | −87.799 | −4.610 | yes |
| Mn 31 | −1.17 | −96.724 | −92.158 | −4.566 | yes |
| O 12 | −0.85 | −123.247 | −118.720 | −4.527 | yes |
| O 13 | −0.52 | −123.099 | −118.574 | −4.525 | yes |
| O 14 | 0.52 | −122.646 | −118.229 | −4.417 | yes |
| Sb 38 | 0.74 | −91.873 | −87.439 | −4.434 | yes |
| O 15 | 1.26 | −122.954 | −118.544 | −4.410 | yes |
| O 16 | 1.80 | −122.436 | −118.075 | −4.362 | yes |
| V 28 | 2.24 | −106.132 | −101.881 | −4.251 | yes |
| O 17 | 2.39 | −122.387 | −118.047 | −4.340 | yes |
| Mn 32 | 2.80 | −98.615 | −94.220 | −4.394 | yes |
| O 18 | 3.10 | −122.747 | −118.419 | −4.329 | yes |
| O 19 | 3.92 | −123.143 | −118.864 | −4.279 |  |
| O 20 | 4.30 | −122.764 | −118.402 | −4.362 |  |
| Mn 33 | 4.62 | −96.870 | −92.168 | −4.702 |  |
| Sb 39 | 5.43 | −92.310 | −87.799 | −4.512 |  |
| O 21 | 5.65 | −123.031 | −118.679 | −4.352 |  |
| O 22 | 5.76 | −122.956 | −118.641 | −4.315 |  |
| O 23 | 6.87 | −123.454 | −118.716 | −4.738 |  |
| O 24 | 6.98 | −123.333 | −118.642 | −4.691 |  |
| Sb 40 | 7.32 | −92.192 | −87.799 | −4.393 |  |
| Mn 34 | 7.96 | −99.044 | −92.158 | −6.886 |  |
| O 25 | 8.41 | −122.369 | −118.720 | −3.649 |  |
| O 26 | 8.44 | −122.369 | −118.574 | −3.795 |  |

The 15 inner atoms' mean shift is −4.474 eV, with a scatter of 0.051 about a slope that, if it went on, would drop 0.53 eV from the middle to a side.

No band edges are taken from this face, since its two sides differ, and its middle holds a field of about 0.06 V/Å, in a slab 17 Å thick. Its own highest filled level lies 4.53 and 6.12 eV under the vacuum below and above.

## The (011) face

The slab has 60 atoms in 3 repeats of the crystal, and as cut is 14.2 Å thick. No thicker one was run in DFT.

This is VASP's electrostatic energy of an electron, averaged over planes, on the slab's own zero. Each pair is a height above the slab's middle in Å and the energy in eV.

```
−13.86 5.940; −13.36 5.940; −12.86 5.940; −12.36 5.940; −11.86 5.939; −11.36 5.939; −10.86 5.939; −10.36 5.939; −9.86 5.938; −9.36 5.937; −8.86 5.929; −8.36 5.884; −7.86 5.632; −7.36 4.050; −6.86 −1.438; −6.36 −4.667; −5.86 −6.605; −5.36 −6.385; −4.86 −5.879; −4.36 −6.975; −3.86 −8.050; −3.36 −7.707; −2.86 −4.029; −2.36 −4.534; −1.86 −2.660; −1.36 −3.358; −0.86 −5.057; −0.36 −6.945; 0.14 −5.969; 0.64 −9.449; 1.14 −8.914; 1.64 −6.798; 2.14 −3.922; 2.64 −4.354; 3.14 −2.887; 3.64 −3.885; 4.14 −5.586; 4.64 −6.715; 5.14 −7.900; 5.64 −7.781; 6.14 −7.485; 6.64 −4.350; 7.14 −0.231; 7.64 3.959; 8.14 5.228; 8.64 5.524; 9.14 5.592; 9.64 5.607; 10.14 5.610; 10.64 5.611; 11.14 5.612; 11.64 5.612; 12.14 5.612; 12.64 5.612; 13.14 5.612; 13.64 5.613
```

The vacuum level, read 1.5 Å from the cell's edge, is 5.940 eV below the slab and 5.612 above it. It changes by 0.000 eV over the next 0.7 Å inward.

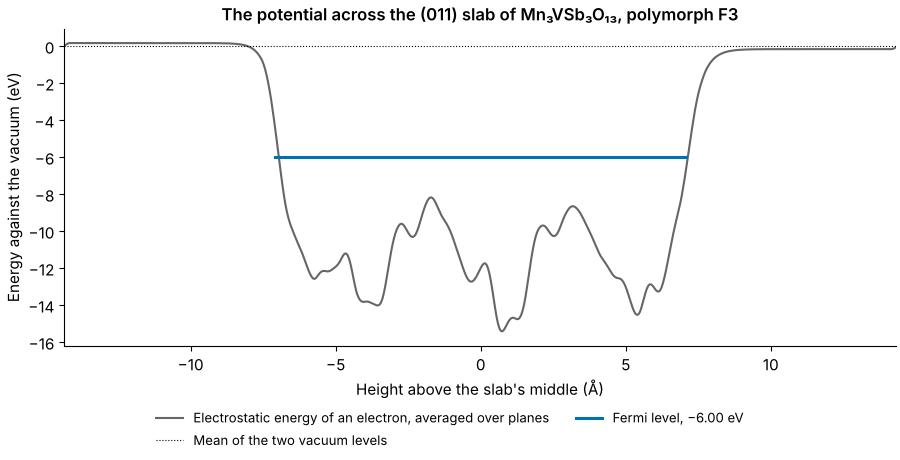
The potential across the (011) slab in r²SCAN+rVV10+U, with its Fermi level. The step at the cell's edge is the dipole correction.

At each point of the relaxation the driver returned the mean vacuum level and the held cores' mean potential, in eV.

| Point | Vacuum | Cores | Difference |
| --- | --- | --- | --- |
| 1 | 5.793 | −115.113 | 120.906 |
| 2 | 5.762 | −115.031 | 120.793 |
| 3 | 5.776 | −115.049 | 120.825 |

```
 E-fermi :  -0.2239     XC(G=0):  -6.4321     alpha+bet : -6.2745
```

The slab's Fermi level is −0.224 eV, so its work function is 6.16 and 5.84 eV below and above. The crystal has a gap and this slab has none, so the face's own states hold the Fermi level, and it gives no band edges.

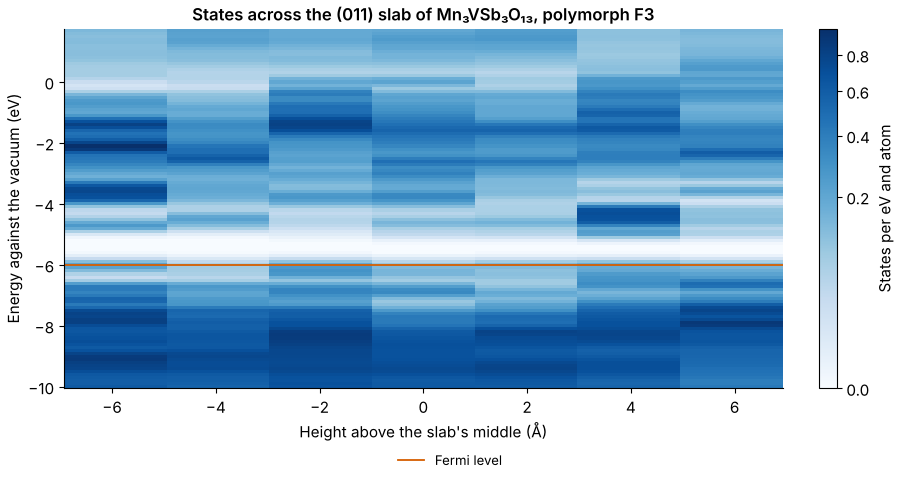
The density of states in slices across the (011) slab in r²SCAN+rVV10+U, counting only what lies within the atoms' spheres, with each atom shared between its two nearest slices. It comes from a 5×3×1 mesh with each level broadened by a Gaussian of 0.1 eV, so edges are blurred and a wide band can show false dips. The colour scale is stretched at its low end, so that faint states show.

## The (010) face

The slab has 60 atoms in 3 repeats of the crystal, and as cut is 15.1 Å thick. No thicker one was run in DFT.

This is VASP's electrostatic energy of an electron, averaged over planes, on the slab's own zero. Each pair is a height above the slab's middle in Å and the energy in eV.

```
−14.31 5.136; −13.81 5.136; −13.31 5.136; −12.81 5.136; −12.31 5.136; −11.81 5.136; −11.31 5.137; −10.81 5.137; −10.31 5.137; −9.81 5.131; −9.31 5.093; −8.81 4.896; −8.31 3.910; −7.81 −0.458; −7.31 −4.354; −6.81 −4.681; −6.31 −7.413; −5.81 −4.271; −5.31 −5.605; −4.81 −4.568; −4.31 −5.472; −3.81 −6.266; −3.31 −7.263; −2.81 −5.921; −2.31 −5.203; −1.81 −5.668; −1.31 −7.503; −0.81 −4.263; −0.31 −3.619; 0.19 −5.918; 0.69 −4.916; 1.19 −5.491; 1.69 −5.857; 2.19 −5.956; 2.69 −3.930; 3.19 −5.193; 3.69 −6.633; 4.19 −5.134; 4.69 −1.337; 5.19 −3.287; 5.69 −4.006; 6.19 −8.084; 6.69 −6.806; 7.19 −4.209; 7.69 −0.087; 8.19 5.496; 8.69 6.584; 9.19 6.763; 9.69 6.794; 10.19 6.800; 10.69 6.803; 11.19 6.804; 11.69 6.804; 12.19 6.805; 12.69 6.806; 13.19 6.806; 13.69 6.807; 14.19 6.807
```

The vacuum level, read 1.5 Å from the cell's edge, is 5.136 eV below the slab and 6.806 above it. It changes by 0.000 eV over the next 0.7 Å inward.

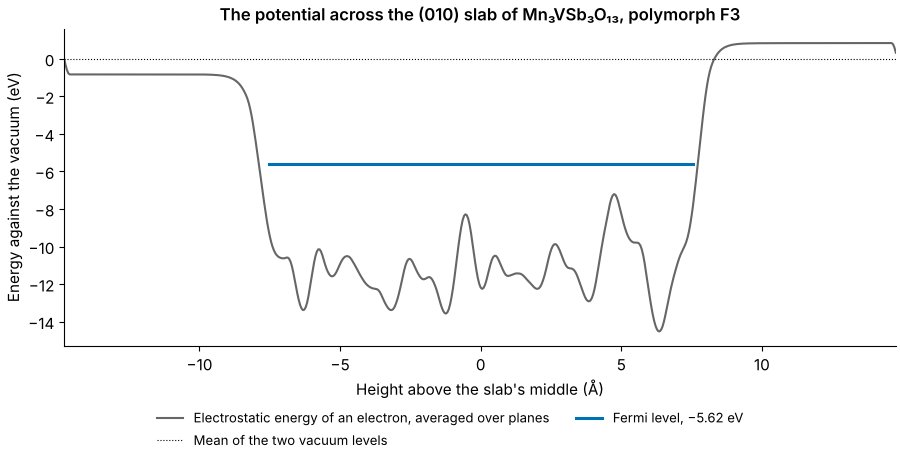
The potential across the (010) slab in r²SCAN+rVV10+U, with its Fermi level. The step at the cell's edge is the dipole correction.

At each point of the relaxation the driver returned the mean vacuum level and the held cores' mean potential, in eV.

| Point | Vacuum | Cores | Difference |
| --- | --- | --- | --- |
| 1 | 6.037 | −114.631 | 120.668 |
| 2 | 5.979 | −114.583 | 120.562 |
| 3 | 5.964 | −114.579 | 120.543 |
| 4 | 5.971 | −114.603 | 120.574 |

```
 E-fermi :   0.3480     XC(G=0):  -6.6256     alpha+bet : -6.4641
```

The slab's Fermi level is 0.348 eV, so its work function is 4.79 and 6.46 eV below and above. The crystal has a gap and this slab has none, so the face's own states hold the Fermi level, and it gives no band edges.

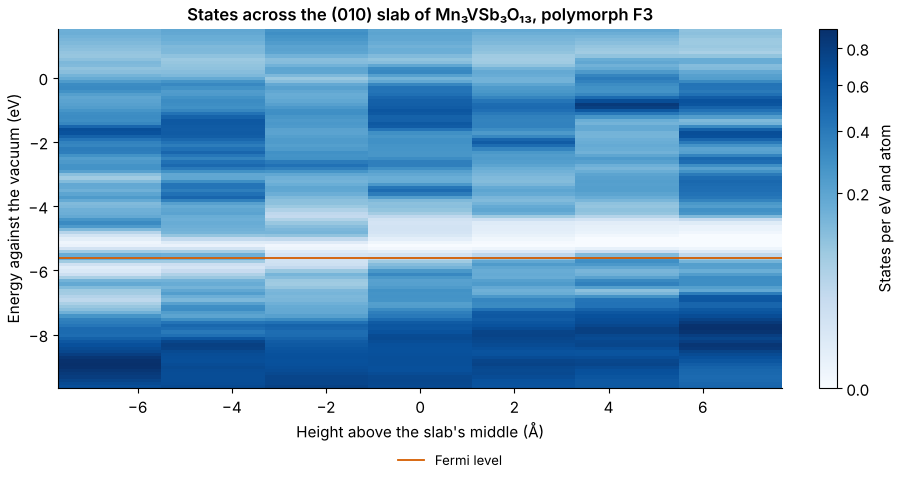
The density of states in slices across the (010) slab in r²SCAN+rVV10+U, counting only what lies within the atoms' spheres, with each atom shared between its two nearest slices. It comes from a 5×3×1 mesh with each level broadened by a Gaussian of 0.1 eV, so edges are blurred and a wide band can show false dips. The colour scale is stretched at its low end, so that faint states show.

## Limits

The faces are clean and in vacuum. Water, adsorbates or another termination add dipoles, which would move these levels. Spin–orbit coupling is left out, and would move an edge that lies on a heavy element. An edge that lies in a shell with a U moves with that U, whose own error isn't in the bar, and multiplets are left out. (001) gives no band edges, since its two sides differ, and its middle holds a field of about 0.06 V/Å, in a slab 17 Å thick. (011) gives no band edges, since its slab has no gap, so the face's own states set the potential inside it. (010) gives no band edges, since its slab has no gap, so the face's own states set the potential inside it.
